# Fermi surface and conduction: TlPPo3, polymorph S2

The bands are VASP's, in r²SCAN, with a Hubbard U where the polymorph has one.

The nominal charges in TlPPo3 are Tl +1, P +5 and Po -2.

## Fermi surface and conduction of TlPPo3 (S2)

The values are those of state S2, which stands for the polymorph.

The cell, in Å, is the one relaxed in r²SCAN+rVV10, with 40 atoms. Tensors are in its Cartesian frame.

```
    6.4771     0.0000     0.0000
   -3.1948    13.2278     0.0000
   -0.2177    -2.3727    16.1578
```

The density was found in r²SCAN without spin polarisation or U, in VASP, with plane waves to 500 eV on a 5×3×2 mesh. The levels were then calculated on a 12×6×4 mesh, at 148 distinct points, and BoltzTraP2's Fourier series carried them to a 77×45×33 one. All that took 14506 s on 60 CPUs (AMD EPYC). These are the levels of the 8 bands that come nearest to the Fermi level, in eV from VASP's value of it, at the 120 points where one is nearest.

| k | Band 293 | Band 294 | Band 296 | Band 297 | Band 298 | Band 302 | Band 303 | Band 305 |
| --- | --- | --- | --- | --- | --- | --- | --- | --- |
| (0.333, 0.5, 0.25) | −0.353 | −0.238 | −0.142 | −0.069 | 0.000 | 0.556 | 0.762 | 0.912 |
| (0.5, 0.333, 0) | −0.888 | −0.866 | −0.770 | −0.761 | −0.679 | −0.398 | −0.330 | 0.001 |
| (0.5, 0, 0.25) | −0.787 | −0.768 | −0.686 | −0.631 | −0.582 | −0.292 | −0.168 | −0.001 |
| (0.333, 0, 0.25) | −0.397 | −0.264 | −0.142 | −0.035 | −0.002 | 0.702 | 0.791 | 0.994 |
| (0.083, 0.167, 0.5) | −0.002 | 0.065 | 0.432 | 1.031 | 1.163 | 1.584 | 1.639 | 1.803 |
| (0.333, 0.333, 0.25) | −0.369 | −0.254 | −0.092 | −0.067 | −0.003 | 0.730 | 0.768 | 0.906 |
| (0.333, 0.167, 0.5) | −0.298 | −0.262 | −0.058 | 0.003 | 0.204 | 0.594 | 0.745 | 0.830 |
| (−0.417, 0.167, 0) | −0.770 | −0.703 | −0.548 | −0.421 | −0.354 | −0.089 | 0.004 | 0.425 |
| (−0.25, 0.167, 0.25) | −0.236 | 0.004 | 0.691 | 0.759 | 0.866 | 1.253 | 1.289 | 1.412 |
| (0.083, −0.333, 0.25) | −0.262 | 0.005 | 0.698 | 0.802 | 1.181 | 1.490 | 1.616 | 1.759 |
| (0.5, 0.5, 0) | −0.901 | −0.876 | −0.745 | −0.713 | −0.651 | −0.342 | −0.237 | −0.006 |
| (−0.417, 0.167, 0.25) | −0.681 | −0.575 | −0.390 | −0.347 | −0.289 | −0.006 | 0.043 | 0.433 |
| (0.333, 0, 0.5) | −0.256 | −0.209 | −0.006 | 0.026 | 0.160 | 0.746 | 0.751 | 0.816 |
| (0.5, 0, 0) | −0.850 | −0.824 | −0.763 | −0.721 | −0.671 | −0.396 | −0.264 | 0.007 |
| (0.333, 0.167, 0.25) | −0.399 | −0.272 | −0.107 | −0.073 | −0.007 | 0.577 | 0.764 | 0.969 |
| (0.417, −0.167, 0.25) | −0.657 | −0.560 | −0.425 | −0.387 | −0.328 | −0.007 | 0.053 | 0.444 |
| (0.5, 0.167, 0) | −0.898 | −0.847 | −0.782 | −0.743 | −0.681 | −0.413 | −0.347 | 0.008 |
| (−0.417, 0.333, 0.25) | −0.638 | −0.529 | −0.420 | −0.381 | −0.303 | 0.009 | 0.050 | 0.414 |
| (−0.417, 0.333, 0) | −0.740 | −0.663 | −0.552 | −0.411 | −0.345 | −0.063 | 0.010 | 0.401 |
| (−0.333, 0, 0.25) | −0.323 | −0.212 | −0.096 | −0.024 | 0.010 | 0.712 | 0.783 | 0.968 |
| (−0.333, 0.333, 0.25) | −0.331 | −0.265 | −0.028 | 0.010 | 0.055 | 0.704 | 0.834 | 0.974 |
| (−0.333, 0.5, 0.25) | −0.329 | −0.269 | −0.044 | −0.010 | 0.145 | 0.561 | 0.769 | 0.997 |
| (−0.333, −0.333, 0.25) | −0.308 | −0.268 | −0.056 | −0.010 | 0.169 | 0.739 | 0.830 | 0.909 |
| (−0.417, 0.167, 0.5) | −0.621 | −0.498 | −0.368 | −0.311 | −0.255 | 0.050 | 0.185 | 0.447 |
| (−0.333, 0.333, 0) | −0.461 | −0.335 | −0.140 | −0.039 | −0.011 | 0.783 | 0.825 | 0.916 |
| (−0.167, 0, 0.25) | −0.156 | 0.011 | 0.948 | 1.184 | 1.268 | 1.543 | 1.577 | 1.743 |
| (0.167, 0, 0.5) | −0.011 | 0.191 | 0.494 | 1.182 | 1.227 | 1.529 | 1.589 | 1.684 |
| (0.083, 0.333, 0.25) | −0.242 | 0.012 | 0.669 | 0.826 | 1.106 | 1.375 | 1.589 | 1.759 |
| (0.417, −0.333, 0.25) | −0.670 | −0.570 | −0.420 | −0.386 | −0.327 | −0.012 | 0.046 | 0.420 |
| (−0.25, −0.167, 0.25) | −0.147 | −0.012 | 0.543 | 0.619 | 0.725 | 1.114 | 1.277 | 1.408 |
| (−0.333, 0.167, 0) | −0.460 | −0.343 | −0.126 | −0.032 | −0.013 | 0.742 | 0.853 | 1.071 |
| (0.417, 0.167, 0.25) | −0.644 | −0.510 | −0.451 | −0.406 | −0.341 | −0.013 | 0.102 | 0.321 |
| (0.083, 0.5, 0.25) | −0.221 | 0.013 | 0.597 | 0.757 | 0.855 | 1.403 | 1.604 | 1.747 |
| (−0.167, 0.167, 0) | −0.306 | −0.014 | 1.141 | 1.224 | 1.255 | 1.519 | 1.579 | 1.719 |
| (0.333, −0.167, 0.25) | −0.405 | −0.274 | −0.124 | −0.014 | 0.029 | 0.687 | 0.837 | 1.071 |
| (−0.167, −0.167, 0.25) | −0.119 | −0.014 | 0.775 | 0.890 | 1.151 | 1.508 | 1.573 | 1.727 |
| (−0.333, 0.333, 0.5) | −0.253 | −0.174 | −0.014 | 0.027 | 0.140 | 0.730 | 0.765 | 0.865 |
| (0.417, 0, 0) | −0.736 | −0.656 | −0.529 | −0.406 | −0.357 | −0.053 | 0.015 | 0.314 |
| (0.417, 0, 0.25) | −0.639 | −0.528 | −0.428 | −0.383 | −0.331 | −0.015 | 0.039 | 0.329 |
| (−0.25, 0.333, 0.5) | −0.015 | 0.090 | 0.490 | 0.603 | 0.681 | 1.106 | 1.294 | 1.366 |
| (−0.333, 0.167, 0.25) | −0.287 | −0.243 | −0.056 | −0.017 | 0.029 | 0.674 | 0.898 | 1.083 |
| (0, 0.167, 0.5) | 0.018 | 0.090 | 0.418 | 1.120 | 1.240 | 1.563 | 1.612 | 1.835 |
| (−0.333, 0.167, 0.5) | −0.202 | −0.149 | −0.027 | 0.018 | 0.200 | 0.724 | 0.756 | 0.953 |
| (0.417, 0.5, 0.25) | −0.615 | −0.527 | −0.422 | −0.377 | −0.328 | −0.019 | 0.059 | 0.284 |
| (−0.333, −0.167, 0.25) | −0.333 | −0.254 | −0.059 | −0.019 | 0.058 | 0.563 | 0.795 | 0.934 |
| (−0.167, 0.333, 0) | −0.325 | −0.020 | 0.831 | 1.045 | 1.159 | 1.535 | 1.591 | 1.682 |
| (0.333, 0.5, 0) | −0.394 | −0.306 | −0.170 | −0.059 | −0.020 | 0.577 | 0.797 | 0.924 |
| (0.5, 0.167, 0.25) | −0.835 | −0.796 | −0.691 | −0.610 | −0.591 | −0.315 | −0.175 | 0.020 |
| (0.5, 0.333, 0.25) | −0.827 | −0.812 | −0.682 | −0.615 | −0.569 | −0.284 | −0.135 | 0.020 |
| (−0.167, 0.167, 0.5) | −0.021 | 0.170 | 0.492 | 1.157 | 1.246 | 1.563 | 1.579 | 1.709 |
| (0.417, 0, 0.5) | −0.614 | −0.511 | −0.365 | −0.306 | −0.252 | 0.124 | 0.204 | 0.357 |
| (0.333, 0.5, 0.5) | −0.282 | −0.212 | −0.061 | −0.022 | 0.196 | 0.596 | 0.736 | 0.858 |
| (−0.083, 0.167, 0.5) | 0.025 | 0.111 | 0.441 | 1.155 | 1.274 | 1.622 | 1.671 | 1.839 |
| (0.167, 0, 0) | −0.293 | −0.027 | 1.109 | 1.175 | 1.281 | 1.525 | 1.600 | 1.747 |
| (0.417, 0.333, 0) | −0.800 | −0.721 | −0.500 | −0.400 | −0.358 | −0.027 | 0.100 | 0.290 |
| (0.083, −0.167, 0.25) | −0.239 | 0.027 | 0.850 | 1.199 | 1.244 | 1.601 | 1.695 | 1.903 |
| (0.083, 0.333, 0) | −0.196 | 0.028 | 0.790 | 1.015 | 1.097 | 1.483 | 1.595 | 1.805 |
| (0.333, 0.333, 0.5) | −0.292 | −0.244 | −0.063 | −0.028 | 0.263 | 0.675 | 0.710 | 0.897 |
| (0.333, 0, 0) | −0.430 | −0.337 | −0.143 | −0.062 | −0.029 | 0.781 | 0.802 | 0.937 |
| (0.333, 0.333, 0) | −0.380 | −0.270 | −0.158 | −0.075 | −0.029 | 0.745 | 0.784 | 0.908 |
| (0.417, 0.333, 0.25) | −0.650 | −0.580 | −0.439 | −0.392 | −0.323 | −0.029 | 0.131 | 0.310 |
| (0.167, 0.5, 0) | −0.265 | −0.030 | 0.800 | 0.912 | 0.988 | 1.457 | 1.531 | 1.672 |
| (0.5, −0.167, 0.25) | −0.845 | −0.792 | −0.715 | −0.658 | −0.593 | −0.278 | −0.246 | 0.077 |
| (0.167, 0.167, 0.5) | −0.030 | 0.061 | 0.480 | 0.770 | 1.154 | 1.465 | 1.551 | 1.672 |
| (0.417, 0.167, 0) | −0.760 | −0.711 | −0.487 | −0.410 | −0.363 | −0.032 | 0.082 | 0.309 |
| (−0.417, 0, 0.25) | −0.655 | −0.601 | −0.398 | −0.329 | −0.293 | −0.032 | 0.056 | 0.323 |
| (0.333, −0.333, 0.25) | −0.365 | −0.304 | −0.132 | −0.038 | 0.032 | 0.725 | 0.790 | 0.947 |
| (0.083, 0.167, 0.25) | −0.254 | 0.033 | 0.946 | 1.020 | 1.154 | 1.581 | 1.691 | 1.775 |
| (−0.083, −0.167, 0.25) | −0.155 | 0.033 | 0.842 | 1.054 | 1.216 | 1.617 | 1.678 | 1.802 |
| (0.5, −0.333, 0.25) | −0.834 | −0.787 | −0.688 | −0.641 | −0.577 | −0.321 | −0.240 | 0.123 |
| (0.5, 0.5, 0.5) | −0.799 | −0.732 | −0.577 | −0.561 | −0.502 | −0.209 | −0.034 | 0.304 |
| (0.417, 0.5, 0) | −0.740 | −0.692 | −0.481 | −0.367 | −0.342 | −0.035 | 0.058 | 0.278 |
| (0.25, 0, 0.5) | −0.036 | 0.186 | 0.504 | 0.582 | 0.753 | 1.221 | 1.261 | 1.352 |
| (0.083, 0.167, 0) | −0.208 | 0.037 | 1.053 | 1.094 | 1.209 | 1.600 | 1.747 | 1.813 |
| (0.333, 0.167, 0) | −0.374 | −0.327 | −0.192 | −0.090 | −0.037 | 0.584 | 0.787 | 0.912 |
| (−0.167, 0.333, 0.5) | −0.068 | 0.038 | 0.479 | 0.740 | 1.130 | 1.512 | 1.601 | 1.677 |
| (−0.083, 0.333, 0) | −0.237 | 0.039 | 0.799 | 1.071 | 1.176 | 1.506 | 1.571 | 1.836 |
| (0.167, 0, 0.25) | −0.267 | −0.039 | 0.996 | 1.177 | 1.243 | 1.514 | 1.556 | 1.682 |
| (−0.417, 0.333, 0.5) | −0.612 | −0.517 | −0.363 | −0.317 | −0.236 | 0.062 | 0.190 | 0.430 |
| (−0.417, −0.167, 0.25) | −0.633 | −0.604 | −0.423 | −0.367 | −0.311 | 0.049 | 0.135 | 0.326 |
| (0.083, 0.5, 0) | −0.204 | 0.043 | 0.744 | 0.810 | 0.997 | 1.482 | 1.539 | 1.822 |
| (−0.167, 0.167, 0.25) | −0.181 | 0.043 | 1.053 | 1.205 | 1.243 | 1.530 | 1.596 | 1.707 |
| (−0.417, −0.333, 0.25) | −0.702 | −0.617 | −0.436 | −0.374 | −0.313 | 0.096 | 0.169 | 0.321 |
| (0.25, 0.167, 0.5) | −0.043 | 0.112 | 0.467 | 0.560 | 0.603 | 1.112 | 1.262 | 1.384 |
| (0.167, 0.5, 0.5) | −0.118 | 0.044 | 0.435 | 0.544 | 1.010 | 1.419 | 1.467 | 1.650 |
| (0.083, 0, 0.25) | −0.229 | 0.046 | 0.973 | 1.207 | 1.249 | 1.677 | 1.711 | 1.886 |
| (−0.083, 0.333, 0.5) | −0.127 | 0.047 | 0.422 | 0.694 | 1.153 | 1.504 | 1.594 | 1.775 |
| (0, −0.333, 0.25) | −0.237 | 0.048 | 0.608 | 0.803 | 1.207 | 1.449 | 1.554 | 1.726 |
| (0.083, 0, 0) | −0.216 | 0.049 | 1.131 | 1.257 | 1.288 | 1.709 | 1.781 | 1.890 |
| (−0.083, 0.167, 0) | −0.215 | 0.049 | 1.135 | 1.262 | 1.292 | 1.584 | 1.680 | 1.927 |
| (0.167, −0.167, 0.25) | −0.269 | −0.049 | 0.908 | 1.139 | 1.248 | 1.500 | 1.555 | 1.736 |
| (0.167, 0.333, 0) | −0.234 | −0.050 | 0.800 | 0.916 | 0.981 | 1.458 | 1.528 | 1.669 |
| (0.167, 0.167, 0.25) | −0.298 | −0.050 | 0.759 | 0.932 | 1.073 | 1.491 | 1.533 | 1.648 |
| (0.083, 0.333, 0.5) | −0.145 | 0.050 | 0.390 | 0.516 | 1.114 | 1.379 | 1.600 | 1.721 |
| (0.167, 0.167, 0) | −0.260 | −0.051 | 0.862 | 1.028 | 1.121 | 1.509 | 1.584 | 1.676 |
| (−0.083, −0.333, 0.25) | −0.207 | 0.051 | 0.596 | 0.839 | 1.092 | 1.425 | 1.634 | 1.779 |
| (0.083, 0.5, 0.5) | −0.168 | 0.051 | 0.364 | 0.548 | 0.818 | 1.411 | 1.557 | 1.726 |
| (−0.167, −0.333, 0.25) | −0.191 | 0.052 | 0.639 | 0.876 | 0.977 | 1.410 | 1.512 | 1.658 |
| (0, −0.167, 0.25) | −0.205 | 0.053 | 0.823 | 1.183 | 1.245 | 1.599 | 1.641 | 1.842 |
| (−0.25, 0, 0.25) | −0.165 | −0.054 | 0.641 | 0.750 | 0.839 | 1.189 | 1.318 | 1.391 |
| (0.5, 0.5, 0.25) | −0.815 | −0.754 | −0.677 | −0.596 | −0.549 | −0.247 | −0.163 | 0.054 |
| (0.5, 0.333, 0.5) | −0.815 | −0.765 | −0.635 | −0.581 | −0.503 | −0.153 | −0.054 | 0.384 |
| (0.083, 0, 0.5) | 0.055 | 0.179 | 0.447 | 1.192 | 1.260 | 1.645 | 1.694 | 1.857 |
| (−0.083, 0, 0.25) | −0.155 | 0.057 | 0.942 | 1.226 | 1.286 | 1.721 | 1.766 | 1.887 |
| (0, 0.333, 0) | −0.189 | 0.058 | 0.782 | 1.049 | 1.169 | 1.467 | 1.547 | 1.804 |
| (0.5, 0.167, 0.5) | −0.811 | −0.756 | −0.679 | −0.575 | −0.518 | −0.143 | −0.060 | 0.379 |
| (0, 0.333, 0.5) | −0.153 | 0.059 | 0.390 | 0.595 | 1.158 | 1.427 | 1.534 | 1.740 |
| (0.167, 0.333, 0.5) | −0.136 | 0.059 | 0.430 | 0.554 | 0.990 | 1.423 | 1.475 | 1.647 |
| (0.417, 0.5, 0.5) | −0.581 | −0.520 | −0.332 | −0.315 | −0.266 | 0.147 | 0.224 | 0.318 |
| (0, 0.333, 0.25) | −0.218 | 0.061 | 0.672 | 0.851 | 1.174 | 1.393 | 1.542 | 1.763 |
| (0.417, 0.167, 0.5) | −0.600 | −0.512 | −0.379 | −0.343 | −0.263 | 0.171 | 0.231 | 0.354 |
| (0.5, 0, 0.5) | −0.772 | −0.719 | −0.609 | −0.593 | −0.540 | −0.148 | −0.063 | 0.288 |
| (−0.417, 0.5, 0.25) | −0.596 | −0.549 | −0.416 | −0.332 | −0.298 | 0.064 | 0.102 | 0.296 |
| (0, 0.5, 0.5) | −0.186 | 0.064 | 0.325 | 0.585 | 0.714 | 1.417 | 1.454 | 1.698 |
| (−0.25, 0.167, 0.5) | −0.066 | 0.216 | 0.507 | 0.599 | 0.763 | 1.240 | 1.312 | 1.420 |
| (0, 0.167, 0) | −0.186 | 0.067 | 1.087 | 1.242 | 1.280 | 1.560 | 1.737 | 1.879 |
| (−0.167, 0.333, 0.25) | −0.192 | 0.067 | 0.774 | 0.969 | 1.163 | 1.512 | 1.599 | 1.691 |
| (0, 0.5, 0.25) | −0.199 | 0.067 | 0.593 | 0.651 | 0.866 | 1.399 | 1.498 | 1.753 |
| (−0.083, 0.167, 0.25) | −0.164 | 0.068 | 1.018 | 1.181 | 1.289 | 1.583 | 1.730 | 1.862 |
| (−0.083, 0.333, 0.25) | −0.183 | 0.068 | 0.720 | 0.903 | 1.186 | 1.500 | 1.560 | 1.792 |

For the density VASP printed:

```
       N       E                     dE             d eps       ncg     rms          rms(c)
DAV:   1    -0.192209194037E+04   -0.19221E+04   -0.86333E+00 14055   0.166E+01    0.239E+00
DAV:   2    -0.192213869194E+04   -0.46752E-01   -0.12637E+00 17445   0.806E+00    0.243E+00
DAV:   3    -0.192214743168E+04   -0.87397E-02   -0.16675E-01 16740   0.256E+00    0.202E+00
DAV:   4    -0.192216135914E+04   -0.13927E-01   -0.87753E-02 16815   0.140E+00    0.496E-01
DAV:   5    -0.192215941658E+04    0.19426E-02   -0.17213E-02 16590   0.101E+00    0.224E-01
DAV:   6    -0.192215997758E+04   -0.56101E-03   -0.41734E-03 15915   0.351E-01    0.123E-01
DAV:   7    -0.192215996583E+04    0.11758E-04   -0.72801E-04 11940   0.167E-01    0.389E-02
DAV:   8    -0.192216000288E+04   -0.37051E-04   -0.96292E-05  6810   0.875E-02    0.188E-02
DAV:   9    -0.192216001671E+04   -0.13835E-04   -0.57591E-05  6555   0.605E-02    0.525E-03
DAV:  10    -0.192216002147E+04   -0.47533E-05   -0.37840E-05  6420   0.492E-02
   1 F= -.19221600E+04 E0= -.19221302E+04  d E =-.595716E-01
```

### The Fermi surface

Counting the electrons on the fine mesh at 300 K puts the Fermi level +2 meV from VASP's. The sheets are:

| Band | Share of the zone filled | States per eV and cell | Speed (10⁶ m/s) | Width (eV) |
| --- | --- | --- | --- | --- |
| 293 | 0.976 | 0.928 | 0.33 | 0.99 |
| 294 | 0.636 | 4.52 | 0.30 | 1.09 |
| 295 | 0.384 | 0.528 | 1.2 | 1.78 |
| 296 | 0.358 | 0.535 | 1.2 | 1.92 |
| 297 | 0.341 | 0.597 | 1.1 | 2.02 |
| 298 | 0.310 | 0.647 | 1.0 | 1.99 |
| 299 | 0.233 | 0.489 | 1.3 | 2.08 |
| 300 | 0.215 | 0.522 | 1.3 | 2.15 |
| 301 | 0.184 | 0.573 | 1.1 | 2.10 |
| 302 | 0.157 | 0.607 | 1.0 | 2.16 |
| 303 | 0.126 | 0.855 | 0.84 | 2.16 |
| 304 | 0.066 | 0.867 | 0.62 | 2.12 |
| 305 | 0.013 | 0.564 | 0.40 | 1.95 |

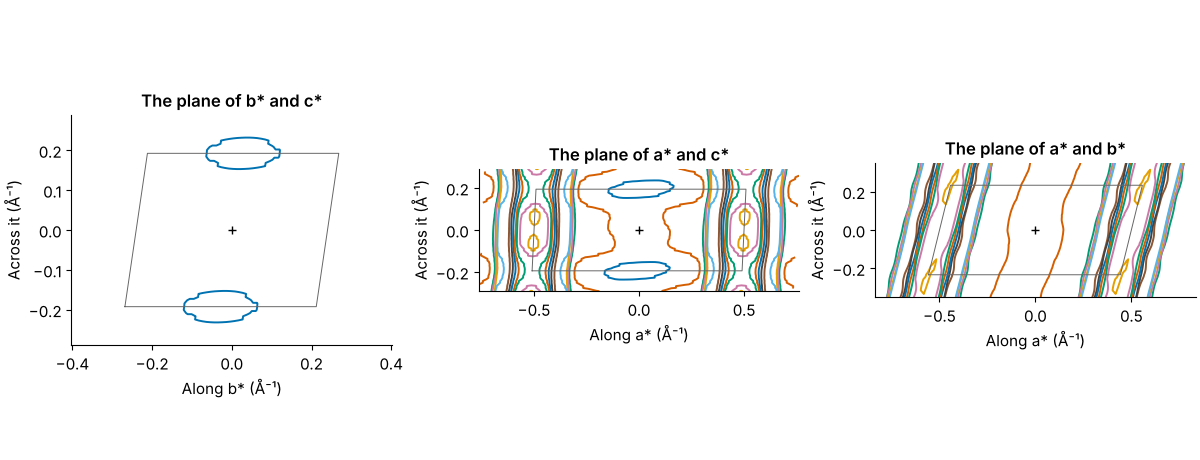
The Fermi surface of TlPPo3 (S2), cut by three planes through Γ, which the cross marks. The grey outline is one cell of the reciprocal lattice, whose a*, b* and c* lie along the Cartesian directions (0.97, 0.23, 0.05), (0.00, 0.99, 0.15) and (0.00, 0.00, 1.00). Colours tell neighbouring bands apart, and repeat.

### Conduction

With one time τ between collisions, σ/τ = e² ∑ vv (−∂f/∂E) over a unit volume. At 300 K, in 10¹⁹ S/(m s), it is:

```
   78.649     0.032     0.113
    0.032     0.972    -0.698
    0.113    -0.698     5.184
```

Each principal value gives a plasma energy ħ√(σ/τε₀). With one free path λ instead, σ/λ is the same sum with each term over its speed. In 10¹⁴ S/m² it is:

```
    7.600    -0.010     0.049
   -0.010     0.231    -0.141
    0.049    -0.141     1.089
```

13 bands cross the Fermi level, with 0.31 states per eV and atom and a root mean square speed of 0.77×10⁶ m/s. The unscreened plasma energies along the principal axes are 0.65, 1.6 and 6.2 eV. The product of the resistivity and the free path is 34×10⁻¹⁶ Ω m², the inverse of the mean σ/λ, which is for grains side by side.

| T (K) | Fermi level (meV) | States per eV and atom | σ/τ (S/(m s)) | σ/τ on the coarser mesh | S (μV/K) | S on the coarser mesh |
| --- | --- | --- | --- | --- | --- | --- |
| 300 | +2 | 0.306 | 2.83×10²⁰ | 2.52×10²⁰ | −8.3 | −6.1 |
| 600 | +2 | 0.297 | 2.83×10²⁰ | 2.53×10²⁰ | −16.0 | −10.0 |
| 900 | +9 | 0.292 | 2.81×10²⁰ | 2.52×10²⁰ | −21.9 | −14.4 |

### Limits

Two bands touch within 0.1 eV of the Fermi level. The Fourier series rounds that crossing, which tends to make the density of states too high and the speeds too low. Spin–orbit coupling, which is strong on Tl and Po, may split bands and reshape the sheets. A mesh twice as coarse, on the same density, changes the mean σ/τ by 11%, and a Fourier series smooths the places where bands cross. Spin–orbit coupling is left out. The time between collisions wasn't calculated, since that needs the coupling to phonons, so no resistivity is predicted. One time for all carriers often gives a metal's Seebeck coefficient the wrong sign.
